# The orderings of K4TaNbVSbO12 on framework F2

The nominal charges in K4TaNbVSbO12 are K +1, Ta +5, Nb +5, V +5, Sb +5 and O -2. This lists ways in which its elements can be arranged on one framework, each relaxed, atoms and cell together. These energies come from a learned interatomic potential, not from DFT, and are for static structures at zero pressure.

Framework F2 was taken from state S747. In its cell of 40 atoms, V, Nb, Sb and Ta share sites, which gives 2520 arrangements. With the shared sites taken as alike it has space group P1, and 1 symmetry operations map the cell on itself. 501 distinct ones were relaxed. A lattice cluster expansion proposed most of them, by importance sampling, but every energy is the potential's own. In 3 the atoms left the framework as they relaxed.

The mean cell, in Å and degrees: a 5.642, b 5.654, c 16.900, α 90.4, β 92.8, γ 90.7
Its other atoms, in fractional coordinates:
K 0.983 0.987 0.881
K 0.012 0.998 0.114
K 0.053 0.001 0.347
K 0.576 0.973 0.497
K 0.480 0.490 0.882
K 0.510 0.494 0.114
K 0.528 0.494 0.344
K 0.513 0.414 0.621
O 0.742 0.747 0.997
O 0.782 0.746 0.227
O 0.874 0.031 0.620
O 0.687 0.735 0.767
O 0.467 0.991 0.880
O 0.511 0.002 0.111
O 0.551 0.994 0.340
O 0.396 0.981 0.653
O 0.742 0.248 0.994
O 0.782 0.257 0.230
O 0.716 0.470 0.484
O 0.712 0.239 0.765
O 0.238 0.251 0.996
O 0.269 0.257 0.231
O 0.177 0.208 0.484
O 0.214 0.262 0.768
O 0.977 0.505 0.880
O 0.007 0.498 0.112
O 0.045 0.530 0.357
O 0.955 0.528 0.654
O 0.241 0.746 0.998
O 0.274 0.747 0.228
O 0.178 0.716 0.530
O 0.177 0.771 0.756
The shared sites:
1 0.098 0.830 0.636
2 0.528 0.992 0.235
3 0.485 0.981 0.768
4 0.500 0.990 0.000
5 0.022 0.498 0.226
6 0.026 0.476 0.467
7 0.969 0.464 0.766
8 0.999 0.491 0.996

Each line gives the elements on the shared sites in that order, the space group before relaxing if it isn't P1, the number of arrangements that symmetry makes the same as this one, the relaxed volume in Å³/atom, and the energy in meV per atom above the lowest state of K4TaNbVSbO12 that the search found. These are the 100 lowest of the 501, in no order.

Nb Sb Ta Nb Ta V Sb V, ×1, 13.32, +46.1
V Nb Nb Sb Ta V Ta Sb, ×1, 13.23, +23.3
Nb V Nb Sb Ta V Sb Ta, ×1, 13.29, +41.3
V Ta Nb Nb Sb V Sb Ta, ×1, 13.20, +15.1
V Sb Ta Nb Ta V Nb Sb, ×1, 13.18, +18.2
Ta V Sb Ta Nb V Nb Sb, ×1, 13.34, +42.8
Nb Sb Ta Ta Nb V V Sb, ×1, 13.26, +44.8
V Nb Sb Nb Sb V Ta Ta, ×1, 13.22, +14.6
V Nb Sb Ta Nb V Ta Sb, ×1, 13.22, +12.9
V Nb Ta Nb Ta V Sb Sb, ×1, 13.19, +14.6
V Ta Ta Nb Sb V Nb Sb, ×1, 13.19, +17.1
V Ta Nb Sb Ta V Sb Nb, ×1, 13.19, +15.8
V Sb Nb Nb Ta V Sb Ta, ×1, 13.20, +17.7
V Ta Nb Ta Nb V Sb Sb, ×1, 13.19, +16.5
V Sb Ta Nb Sb V Ta Nb, ×1, 13.28, +28.8
V Nb Sb Sb Ta V Ta Nb, ×1, 13.21, +16.9
V Ta Nb Ta Sb V Nb Sb, ×1, 13.19, +15.2
V Sb Sb Ta Ta V Nb Nb, ×1, 13.22, +18.5
V Ta Sb Sb Nb V Ta Nb, ×1, 13.21, +18.5
V Nb Nb Ta Ta V Sb Sb, ×1, 13.19, +14.4
V Sb Sb Nb Nb V Ta Ta, ×1, 13.22, +18.8
V Ta Ta Nb Nb V Sb Sb, ×1, 13.19, +17.0
Nb Nb Ta Ta Sb V V Sb, ×1, 13.25, +44.5
V Nb Sb Ta Ta V Sb Nb, ×1, 13.26, +21.0
V Sb Nb Ta Ta V Nb Sb, ×1, 13.19, +15.6
V Ta Sb Ta Sb V Nb Nb, ×1, 13.21, +16.7
V Ta Ta Sb Nb V Nb Sb, ×1, 13.23, +25.0
V Nb Sb Ta Sb V Nb Ta, ×1, 13.21, +14.0
V Nb Ta Ta Sb V Sb Nb, ×1, 13.21, +14.7
V Sb Ta Sb Nb V Ta Nb, ×1, 13.18, +21.6
V Sb Ta Ta Sb V Nb Nb, ×1, 13.26, +28.2
V Ta Nb Sb Nb V Sb Ta, ×1, 13.20, +14.8
V Nb Sb Sb Nb V Ta Ta, ×1, 13.23, +15.4
V Ta Sb Nb Ta V Nb Sb, ×1, 13.19, +15.3
V Sb Sb Ta Nb V Nb Ta, ×1, 13.20, +18.2
V Ta Nb Nb Sb V Ta Sb, ×1, 13.19, +16.6
V Sb Sb Nb Ta V Ta Nb, ×1, 13.24, +18.2
V Ta Nb Sb Sb V Nb Ta, ×1, 13.20, +14.3
V Sb Ta Ta Nb V Sb Nb, ×1, 13.21, +18.1
V Nb Ta Sb Sb V Ta Nb, ×1, 13.20, +16.1
V Nb Nb Sb Ta V Sb Ta, ×1, 13.20, +13.2
V Sb Nb Sb Ta V Nb Ta, ×1, 13.19, +18.0
V Sb Nb Nb Ta V Ta Sb, ×1, 13.17, +18.2
V Ta Sb Nb Sb V Ta Nb, ×1, 13.23, +16.6
Nb V Ta Nb Ta V Sb Sb, ×1, 13.27, +39.4
V Nb Ta Sb Ta V Nb Sb, ×1, 13.24, +23.2
V Nb Sb Ta Nb V Sb Ta, ×1, 13.27, +19.7
V Nb Nb Ta Sb V Ta Sb, ×1, 13.20, +14.6
Nb Ta Sb V Sb V Ta Nb, ×1, 13.30, +45.8
V Nb Ta Sb Nb V Sb Ta, ×1, 13.22, +12.6
V Nb Sb Ta Ta V Nb Sb, ×1, 13.20, +13.3
V Sb Nb Ta Ta V Sb Nb, ×1, 13.20, +18.0
Ta V Ta Nb Nb V Sb Sb, ×1, 13.32, +43.9
V Sb Ta Nb Nb V Ta Sb, ×1, 13.18, +19.5
V Ta Nb Ta Sb V Sb Nb, ×1, 13.20, +16.2
V Ta Sb Nb Nb V Sb Ta, ×1, 13.25, +22.4
V Sb Ta Sb Nb V Nb Ta, ×1, 13.20, +19.8
V Nb Sb Ta Sb V Ta Nb, ×1, 13.22, +15.2
V Ta Ta Nb Sb V Sb Nb, ×1, 13.22, +15.7
V Ta Nb Sb Ta V Nb Sb, ×1, 13.22, +23.1
V Sb Nb Ta Nb V Ta Sb, ×1, 13.18, +17.7
Ta V Nb Ta Nb V Sb Sb, ×1, 13.31, +44.0
V Sb Nb Sb Ta V Ta Nb, ×1, 13.19, +20.6
V Ta Sb Nb Sb V Nb Ta, ×1, 13.21, +16.3
V Nb Sb Nb Ta V Sb Ta, ×1, 13.26, +20.4
V Nb Ta Sb Sb V Nb Ta, ×1, 13.21, +14.0
V Nb Ta Nb Sb V Ta Sb, ×1, 13.19, +15.7
V Ta Sb Ta Nb V Nb Sb, ×1, 13.20, +15.3
V Sb Sb Nb Ta V Nb Ta, ×1, 13.22, +18.5
V Ta Nb Sb Sb V Ta Nb, ×1, 13.19, +17.1
V Sb Sb Ta Nb V Ta Nb, ×1, 13.22, +18.9
V Ta Sb Sb Ta V Nb Nb, ×1, 13.20, +18.1
V Sb Ta Nb Ta V Sb Nb, ×1, 13.23, +17.4
Nb Ta Nb Sb Sb V V Ta, ×1, 13.26, +38.5
V Nb Sb Nb Ta V Ta Sb, ×1, 13.21, +13.5
V Nb Ta Ta Nb V Sb Sb, ×1, 13.21, +14.4
V Nb Sb Sb Ta V Nb Ta, ×1, 13.21, +15.8
V Sb Ta Nb Sb V Nb Ta, ×1, 13.26, +28.2
Nb Nb V Sb Sb V Ta Ta, ×1, 13.23, +44.3
V Sb Nb Ta Nb V Sb Ta, ×1, 13.18, +17.4
V Ta Nb Nb Ta V Sb Sb, ×1, 13.18, +15.9
V Ta Ta Sb Sb V Nb Nb, ×1, 13.19, +16.8
V Nb Ta Sb Ta V Sb Nb, ×1, 13.20, +14.3
V Nb Nb Sb Sb V Ta Ta, ×1, 13.20, +14.2
V Ta Sb Nb Ta V Sb Nb, ×1, 13.27, +21.9
V Sb Ta Sb Ta V Nb Nb, ×1, 13.19, +20.4
V Sb Ta Ta Nb V Nb Sb, ×1, 13.19, +17.6
V Nb Ta Nb Sb V Sb Ta, ×1, 13.21, +13.6
Nb V Ta Sb Nb V Sb Ta, ×1, 13.32, +36.3
V Nb Ta Sb Nb V Ta Sb, ×1, 13.25, +23.6
V Nb Nb Ta Sb V Sb Ta, ×1, 13.19, +13.1
V Sb Nb Sb Nb V Ta Ta, ×1, 13.19, +19.9
Ta V Nb Sb Nb V Sb Ta, ×1, 13.34, +45.2
V Ta Ta Sb Nb V Sb Nb, ×1, 13.20, +15.8
V Sb Nb Ta Sb V Nb Ta, ×1, 13.24, +26.1
V Nb Ta Ta Sb V Nb Sb, ×1, 13.19, +14.9
V Ta Sb Nb Nb V Ta Sb, ×1, 13.20, +15.7
Nb Nb Ta Sb V V Sb Ta, ×1, 13.80, +38.6
V Ta Sb Sb Nb V Nb Ta, ×1, 13.21, +17.5
V Sb Ta Nb Nb V Sb Ta, ×1, 13.21, +18.1

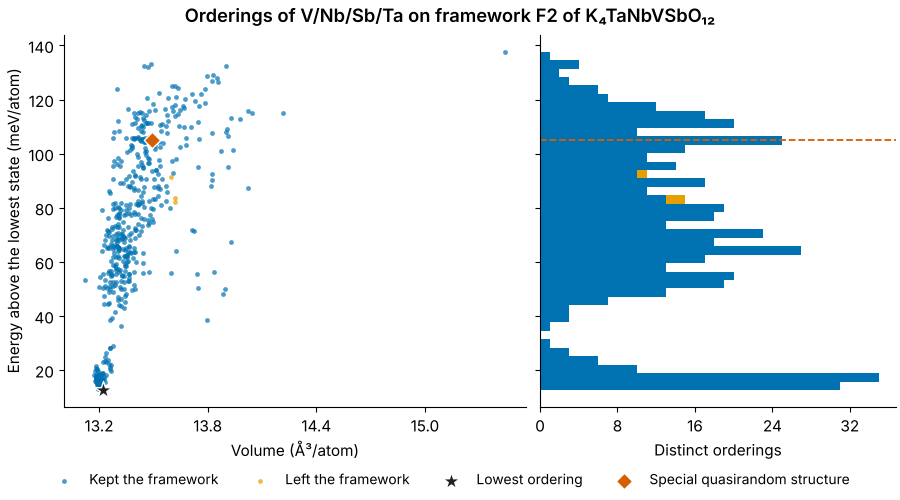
A sample of 501 orderings of V/Nb/Sb/Ta in the 40-atom cell of framework F2, weighted towards low energies, lies from +12.6 to +137.7 meV/atom once relaxed. The special quasirandom structure lies at +105.1. In 3 the atoms left the framework.
